# Inelastic neutron scattering: Ca9Ge4Kr5O27, polymorph S5

The nominal charges in Ca9Ge4Kr5O27 are Ca +2, Ge +4, Kr +4 and O -2.

The phonons here are calculated in the learned interatomic potential that was used for the structure search.

A neutron that creates a phonon loses that phonon's energy, so the scattering at each momentum transfer Q maps the spectrum. For one mode of angular frequency ω and eigenvector e, the strength is |Σ b·exp(−Q·U·Q/2)·(Q·e)/√m|²·(n + 1)·ħ/(2ω). Σ runs over the primitive cell's N atoms, b is the natural element's coherent scattering length in pymatgen's table, U the atom's mean square displacement, m its mass and n the mode's occupation. The dynamical matrix is taken at Q with the atoms' positions in its phases, so e already holds the phase factor through which the atoms interfere. S(Q, E) is the sum of the strengths in an energy bin, averaged over the directions of Q, and divided by N and by the bin's width. Modes under 0.1 THz are left out.

## Polymorph S5

The phonons are the learned potential's, from a supercell of 2115 atoms. In each of 40 shells of Q, 0.25 1/Å thick, 100 vectors were drawn at random. The table gives S(Q, E) in thousandths of fm² per meV and atom, averaged over ranges of Q in 1/Å. Empty rows are skipped. Below the optical modes the scattering comes from few of the vectors, and is the least sure. Warming fills the low modes, but its thermal factor also weakens every one-phonon line, so the warm spectrum can lie under the cold one at high energies.

| Energy (meV) | 20 K, Q 0 to 2 | 20 K, Q 2 to 4 | 20 K, Q 4 to 6 | 20 K, Q 6 to 8 | 20 K, Q 8 to 10 | 300 K, Q 2 to 10 |
| --- | --- | --- | --- | --- | --- | --- |
| 0.0 to 2.6 | 34.8 | 221.6 | 432.1 | 515.5 | 588.9 | 625.6 |
| 2.6 to 5.2 | 27.2 | 152.3 | 348.5 | 465.0 | 469.9 | 254.9 |
| 5.2 to 7.8 | 21.2 | 109.2 | 265.1 | 347.8 | 347.4 | 151.6 |
| 7.8 to 10.4 | 8.5 | 54.2 | 137.0 | 186.2 | 216.7 | 120.4 |
| 10.4 to 13.0 | 5.2 | 31.3 | 91.7 | 141.5 | 183.9 | 109.5 |
| 13.0 to 15.5 | 3.4 | 25.6 | 72.2 | 110.1 | 147.6 | 81.5 |
| 15.5 to 18.1 | 2.7 | 22.2 | 58.4 | 94.4 | 131.7 | 66.0 |
| 18.1 to 20.7 | 2.1 | 18.0 | 47.0 | 75.2 | 109.3 | 53.2 |
| 20.7 to 23.3 | 2.1 | 19.4 | 50.2 | 83.9 | 127.0 | 54.7 |
| 23.3 to 25.9 | 1.9 | 15.2 | 40.1 | 68.5 | 96.9 | 41.0 |
| 25.9 to 28.5 | 1.6 | 12.9 | 31.4 | 53.7 | 80.1 | 32.1 |
| 28.5 to 31.1 | 1.2 | 8.7 | 23.4 | 39.4 | 56.6 | 21.9 |
| 31.1 to 33.7 | 1.3 | 9.3 | 24.2 | 44.0 | 60.6 | 22.6 |
| 33.7 to 36.3 | 1.2 | 7.4 | 19.7 | 34.5 | 48.7 | 19.0 |
| 36.3 to 38.9 | 1.2 | 7.6 | 19.8 | 35.3 | 51.2 | 19.1 |
| 38.9 to 41.5 | 1.0 | 6.9 | 17.7 | 33.0 | 43.9 | 16.9 |
| 41.5 to 44.0 | 0.9 | 5.5 | 14.5 | 26.2 | 38.4 | 13.5 |
| 44.0 to 46.6 | 0.8 | 4.6 | 11.8 | 20.4 | 30.6 | 10.0 |
| 46.6 to 49.2 | 1.1 | 6.0 | 15.7 | 28.3 | 40.9 | 13.4 |
| 49.2 to 51.8 | 0.9 | 6.3 | 15.3 | 28.5 | 39.9 | 13.1 |
| 51.8 to 54.4 | 0.8 | 5.0 | 13.0 | 22.3 | 30.9 | 10.3 |
| 54.4 to 57.0 | 0.7 | 4.2 | 11.7 | 19.6 | 27.3 | 9.3 |
| 57.0 to 59.6 | 0.8 | 3.9 | 10.0 | 18.4 | 24.6 | 8.2 |
| 59.6 to 62.2 | 0.4 | 1.9 | 4.6 | 8.0 | 11.0 | 3.3 |
| 62.2 to 64.8 | 0.3 | 1.3 | 3.7 | 6.4 | 8.4 | 2.4 |
| 80.3 to 82.9 | 0.2 | 0.9 | 3.7 | 5.4 | 6.8 | 1.5 |
| 82.9 to 85.5 | 0.2 | 1.3 | 3.2 | 6.1 | 8.9 | 2.7 |
| 85.5 to 88.1 | 0.3 | 2.5 | 5.8 | 10.7 | 16.2 | 5.2 |
| 88.1 to 90.7 | 0.2 | 1.8 | 4.5 | 8.1 | 12.2 | 3.9 |
| 90.7 to 93.3 | 0.4 | 2.7 | 6.6 | 12.1 | 17.8 | 5.8 |
| 93.3 to 95.9 | 0.7 | 3.2 | 7.5 | 14.1 | 20.2 | 6.5 |
| 95.9 to 98.5 | 0.5 | 2.9 | 6.4 | 12.0 | 18.0 | 5.2 |
| 98.5 to 101.0 | 0.4 | 2.0 | 4.4 | 8.4 | 12.3 | 3.5 |
| 101.0 to 103.6 | 0.3 | 1.5 | 3.5 | 6.5 | 10.4 | 2.9 |
| 103.6 to 106.2 | 0.2 | 1.1 | 2.2 | 3.9 | 5.5 | 1.2 |
| 106.2 to 108.8 | 0.0 | 0.7 | 0.8 | 1.8 | 2.5 | 0.5 |
| 108.8 to 111.4 | 0.1 | 0.7 | 0.6 | 2.0 | 2.6 | 0.5 |
| 129.6 to 132.1 | 0.1 | 1.2 | 1.7 | 3.6 | 4.7 | 0.8 |
| 139.9 to 142.5 | 0.1 | 1.1 | 1.4 | 3.4 | 4.2 | 0.7 |
| 194.3 to 196.9 | 0.1 | 0.7 | 0.7 | 0.6 | 0.7 | 0.0 |
| 196.9 to 199.5 | 0.1 | 1.7 | 2.0 | 2.2 | 3.8 | 0.2 |

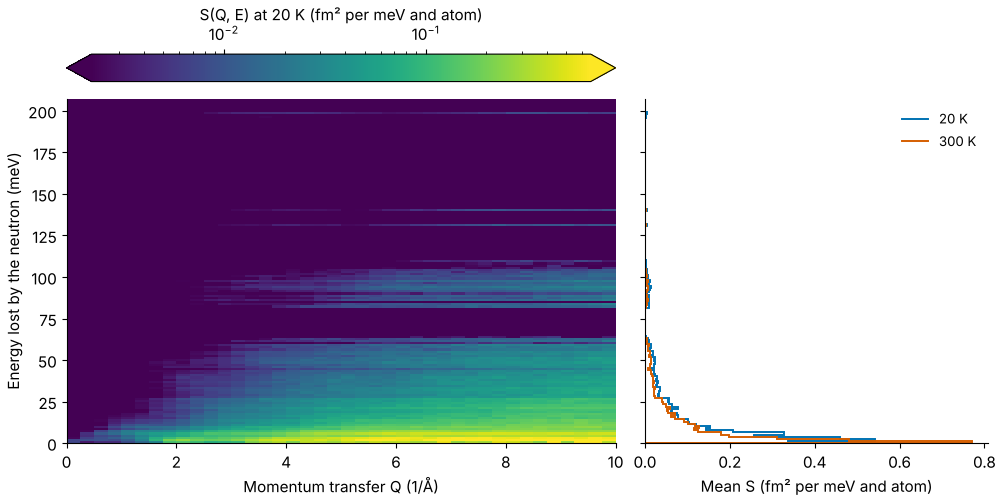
The coherent one-phonon scattering by a powder of S5 at 20 K (left, on a logarithmic scale), and its mean over Q from 2 to 10 1/Å at two temperatures (right). The speckle comes from sampling 100 vectors in each shell of Q.

These are the peaks of the mean spectrum at 20 K. A peak is a bin, 1.30 meV wide, that stands over three combined standard errors above the dip between it and any higher one. The search starts after the first bin that lies wholly above 0.1 THz, and at most the ten highest are listed. The spectrum is highest at 1.9 meV, with S = 0.5418 ±0.0042, but that bin doesn't pass this test, so the table omits it.

| Energy (meV) | THz | S (fm² per meV and atom) | Standard error of S over ten batches of directions |
| --- | --- | --- | --- |
| 5.8 | 1.41 | 0.3271 | ±0.0032 |
| 21.4 | 5.17 | 0.0768 | ±0.0009 |
| 31.7 | 7.67 | 0.0348 | ±0.0004 |
| 36.9 | 8.93 | 0.0303 | ±0.0004 |
| 48.6 | 11.75 | 0.0244 | ±0.0005 |
| 55.1 | 13.31 | 0.0188 | ±0.0002 |
| 58.9 | 14.25 | 0.0153 | ±0.0003 |
| 86.2 | 20.83 | 0.0105 | ±0.0002 |
| 93.9 | 22.71 | 0.0134 | ±0.0002 |
| 97.8 | 23.65 | 0.0118 | ±0.0002 |

## Limits

As a test, six supercells were drawn from the harmonic phonons' own distribution of displacements, with zero-point motion. This is the rms force that the harmonic constants miss in them, as a share of the whole, at the first of 100, 300 and 600 K where it passes 40%. The test's supercell is smaller than the phonons', and has harmonic constants of its own. A large share need not shift an element's mean frequency much.

| T (K) | All atoms of S5 | O | Ca | Ge | Kr |
| --- | --- | --- | --- | --- | --- |
| 100 | 75% | 80% | 25% | 18% | 71% |

The bars cover the sampling alone. Incoherent scattering, absorption, scattering by several phonons and the modes' widths are left out, as is which Q and E an instrument can reach. For these phonons DFT's structure of S5 was relaxed afresh in the learned potential, which changed it by 4.6% in volume and up to 0.57 Å in an atom's place. The phonons are those of the result, which can differ from the search's structure too. With the force constants interpolated between the supercell's own wave vectors, S5 has imaginary modes down to 0.32i THz, which are left out of any sum that meets them. At q = (1/2, 1/2, 1/2) in the conventional cell's reciprocal axes, interpolation gives 0.32i THz, and a supercell that holds that wave vector gives 0.27i THz. So the potential has a weak instability there, and values that hang on the lowest modes are unsure. In S5 75% of the rms force at 100 K isn't harmonic, so its values at that temperature and above are rough. No separate long-range electric term is added to the phonons, so the splitting of longitudinal from transverse optical modes is missing at Γ and rough near it. The potential has no spins, and magnetic scattering is left out.


Relaxed in the learned potential, S5 has the same structure as S36, with no atom over 0.01 Å from its counterpart. So these values
  are that one structure's, and can't tell those polymorphs apart.